# The orderings of Ti6Sn2PbBr36 on framework F3

The nominal charges in Ti6Sn2PbBr36 are Ti +4, Sn +4, Pb +4 and Br -1. This lists ways in which its elements can be arranged on one framework, each relaxed, atoms and cell together. These energies come from a learned interatomic potential, not from DFT, and are for static structures at zero pressure.

Framework F3 was taken from state S178. In its cell of 45 atoms, Ti, Sn and Pb share sites, which gives 252 arrangements. With the shared sites taken as alike it has space group Cm, and 3 symmetry operations map the cell on itself. Symmetry leaves 84 distinct ones, and all were relaxed.

The mean cell, in Å and degrees: a 10.358, b 11.338, c 13.823, α 76.0, β 77.8, γ 89.5
Its other atoms, in fractional coordinates:
Br 0.194 0.083 0.404
Br 0.785 0.826 0.330
Br 0.528 0.002 0.482
Br 0.857 0.917 0.566
Br 0.372 0.312 0.503
Br 0.188 0.830 0.652
Br 0.448 0.657 0.488
Br 0.045 0.148 0.665
Br 0.779 0.575 0.576
Br 0.704 0.242 0.583
Br 0.787 0.079 0.072
Br 0.377 0.064 0.750
Br 0.860 0.415 0.068
Br 0.452 0.160 0.997
Br 0.194 0.335 0.148
Br 0.522 0.251 0.232
Br 0.041 0.646 0.167
Br 0.855 0.165 0.318
Br 0.115 0.991 0.153
Br 0.713 0.481 0.332
Br 0.444 0.908 0.245
Br 0.370 0.576 0.251
Br 0.451 0.412 0.740
Br 0.044 0.396 0.418
Br 0.527 0.748 0.736
Br 0.118 0.494 0.663
Br 0.864 0.668 0.814
Br 0.190 0.584 0.896
Br 0.709 0.980 0.834
Br 0.520 0.498 0.986
Br 0.782 0.323 0.821
Br 0.380 0.816 0.999
Br 0.113 0.241 0.908
Br 0.038 0.908 0.917
Br 0.120 0.745 0.407
Br 0.710 0.730 0.084
The shared sites:
1 0.680 0.388 0.681
2 0.756 0.977 0.424
3 0.163 0.235 0.496
4 0.346 0.721 0.349
5 0.422 0.311 0.090
6 0.830 0.568 0.162
7 0.014 0.055 0.013
8 0.090 0.644 0.756
9 0.498 0.902 0.828

Each line gives the elements on the shared sites in that order, the space group before relaxing if it isn't P1, the number of arrangements that symmetry makes the same as this one, the relaxed volume in Å³/atom, and the energy in meV per atom above the lowest state of Ti6Sn2PbBr36 that the search found. 

Ti Ti Sn Sn Ti Ti Pb Ti Ti, ×3, 34.17, +2.1
Ti Sn Sn Ti Ti Ti Pb Ti Ti, ×3, 34.17, +2.4
Sn Pb Ti Ti Sn Ti Ti Ti Ti, ×3, 34.23, +2.9
Ti Sn Pb Ti Sn Ti Ti Ti Ti, ×3, 34.20, +2.7
Ti Pb Ti Ti Sn Ti Ti Sn Ti, ×3, 34.28, +3.3
Ti Ti Pb Sn Sn Ti Ti Ti Ti, ×3, 34.16, +2.4
Ti Sn Ti Sn Pb Ti Ti Ti Ti, ×3, 34.22, +2.9
Ti Pb Ti Ti Sn Ti Sn Ti Ti, ×3, 34.19, +2.7
Ti Sn Ti Ti Ti Sn Pb Ti Ti, ×3, 34.16, +2.4
Ti Ti Ti Sn Ti Sn Pb Ti Ti, ×3, 34.15, +2.0
Sn Sn Pb Ti Ti Ti Ti Ti Ti, ×3, 34.20, +2.5
Sn Ti Pb Sn Ti Ti Ti Ti Ti, ×3, 34.15, +2.1
Ti Ti Pb Sn Ti Ti Ti Sn Ti, ×3, 34.17, +2.5
Pb Sn Sn Ti Ti Ti Ti Ti Ti, ×3, 34.19, +2.6
Pb Ti Sn Sn Ti Ti Ti Ti Ti, ×3, 34.15, +2.0
Ti Sn Pb Ti Ti Ti Ti Sn Ti, ×3, 34.22, +3.0
Ti Ti Pb Sn Ti Ti Sn Ti Ti, ×3, 34.17, +2.1
Ti Pb Sn Ti Ti Sn Ti Ti Ti, ×3, 34.21, +2.9
Ti Ti Pb Ti Ti Sn Ti Ti Sn, ×3, 34.20, +2.2
Sn Ti Ti Pb Ti Ti Sn Ti Ti, ×3, 34.17, +2.0
Ti Sn Pb Ti Ti Ti Sn Ti Ti, ×3, 34.17, +2.4
Ti Pb Ti Ti Ti Ti Sn Sn Ti, ×3, 34.23, +2.9
Sn Pb Ti Ti Ti Ti Sn Ti Ti, ×3, 34.19, +2.5
Ti Ti Sn Pb Ti Sn Ti Ti Ti, ×3, 34.14, +2.0
Ti Sn Pb Ti Ti Ti Ti Ti Sn, ×3, 34.20, +2.4
Ti Pb Sn Sn Ti Ti Ti Ti Ti, ×3, 34.17, +2.5
Ti Ti Pb Ti Ti Sn Sn Ti Ti, ×3, 34.20, +2.2
Pb Sn Ti Sn Ti Ti Ti Ti Ti, ×3, 34.18, +2.5
Ti Ti Pb Sn Ti Ti Ti Ti Sn, ×3, 34.18, +2.1
Ti Sn Sn Pb Ti Ti Ti Ti Ti, ×3, 34.15, +2.3
Ti Sn Ti Pb Ti Sn Ti Ti Ti, ×3, 34.17, +2.5
Sn Ti Pb Ti Ti Sn Ti Ti Ti, ×3, 34.17, +2.2
Ti Pb Ti Ti Ti Ti Sn Ti Sn, ×3, 34.17, +2.4
Ti Ti Pb Ti Ti Sn Ti Sn Ti, ×3, 34.20, +2.6
Ti Pb Ti Sn Ti Sn Ti Ti Ti, ×3, 34.16, +2.7
Ti Pb Ti Ti Sn Ti Ti Ti Sn, ×3, 34.25, +3.1
Ti Sn Ti Sn Ti Ti Pb Ti Ti, ×3, 34.15, +2.2
Ti Ti Sn Sn Pb Ti Ti Ti Ti, ×3, 34.17, +2.5
Ti Sn Sn Ti Pb Ti Ti Ti Ti, ×3, 34.23, +2.9
Ti Ti Pb Ti Sn Sn Ti Ti Ti, ×3, 34.21, +2.4
Sn Pb Ti Ti Ti Sn Ti Ti Ti, ×3, 34.25, +2.9
Ti Ti Sn Pb Ti Ti Sn Ti Ti, ×3, 34.15, +2.0
Ti Pb Sn Ti Ti Ti Sn Ti Ti, ×3, 34.19, +2.6
Ti Ti Pb Sn Ti Sn Ti Ti Ti, ×3, 34.17, +2.1
Ti Ti Pb Ti Ti Ti Sn Ti Sn, ×3, 34.19, +2.2
Pb Sn Ti Ti Ti Ti Sn Ti Ti, ×3, 34.16, +2.5
Ti Pb Ti Ti Ti Sn Ti Sn Ti, ×3, 34.24, +3.2
Ti Sn Pb Ti Ti Sn Ti Ti Ti, ×3, 34.22, +2.7
Ti Pb Sn Ti Ti Ti Ti Sn Ti, ×3, 34.25, +3.2
Ti Pb Ti Sn Ti Ti Ti Ti Sn, ×3, 34.19, +2.4
Ti Pb Ti Ti Ti Sn Sn Ti Ti, ×3, 34.20, +2.7
Sn Ti Pb Ti Ti Ti Ti Ti Sn, ×3, 34.16, +2.1
Sn Pb Sn Ti Ti Ti Ti Ti Ti, ×3, 34.19, +2.7
Ti Sn Ti Ti Sn Ti Pb Ti Ti, ×3, 34.19, +2.6
Ti Pb Ti Ti Sn Sn Ti Ti Ti, ×3, 34.24, +3.2
Ti Sn Sn Ti Ti Pb Ti Ti Ti, ×3, 34.22, +2.7
Ti Ti Pb Ti Sn Ti Ti Ti Sn, ×3, 34.22, +2.6
Pb Sn Ti Ti Sn Ti Ti Ti Ti, ×3, 34.22, +2.8
Ti Pb Sn Ti Sn Ti Ti Ti Ti, ×3, 34.22, +2.9
Sn Sn Ti Ti Ti Ti Pb Ti Ti, ×3, 34.16, +2.4
Ti Ti Sn Pb Sn Ti Ti Ti Ti, ×3, 34.16, +2.4
Ti Ti Sn Ti Ti Ti Pb Ti Sn, ×3, 34.19, +2.1
Ti Ti Pb Ti Sn Ti Sn Ti Ti, ×3, 34.17, +2.3
Sn Ti Pb Ti Sn Ti Ti Ti Ti, ×3, 34.16, +2.3
Ti Sn Ti Pb Sn Ti Ti Ti Ti, ×3, 34.22, +2.8
Ti Ti Sn Ti Ti Ti Pb Sn Ti, ×3, 34.22, +2.8
Pb Ti Sn Ti Sn Ti Ti Ti Ti, ×3, 34.13, +2.2
Ti Pb Ti Sn Sn Ti Ti Ti Ti, ×3, 34.22, +2.9
Ti Ti Pb Ti Sn Ti Ti Sn Ti, ×3, 34.23, +2.9
Sn Ti Sn Ti Ti Ti Pb Ti Ti, ×3, 34.16, +2.1
Ti Pb Ti Ti Ti Sn Ti Ti Sn, ×3, 34.22, +2.8
Ti Ti Pb Ti Ti Ti Sn Sn Ti, ×3, 34.20, +2.8
Pb Ti Sn Ti Ti Ti Sn Ti Ti, ×3, 34.18, +2.1
Ti Pb Ti Sn Ti Ti Sn Ti Ti, ×3, 34.17, +2.3
Sn Ti Pb Ti Ti Ti Sn Ti Ti, ×3, 34.17, +2.1
Ti Sn Ti Pb Ti Ti Sn Ti Ti, ×3, 34.14, +2.2
Ti Ti Sn Pb Ti Ti Ti Ti Sn, ×3, 34.17, +2.1
Sn Pb Ti Sn Ti Ti Ti Ti Ti, ×3, 34.20, +2.5
Sn Ti Pb Ti Ti Ti Ti Sn Ti, ×3, 34.17, +2.5
Ti Ti Sn Ti Sn Ti Pb Ti Ti, ×3, 34.16, +2.4
Sn Sn Ti Pb Ti Ti Ti Ti Ti, ×3, 34.18, +2.4
Ti Pb Ti Sn Ti Ti Ti Sn Ti, ×3, 34.21, +2.8
Ti Sn Pb Sn Ti Ti Ti Ti Ti, ×3, 34.17, +2.4
Ti Pb Sn Ti Ti Ti Ti Ti Sn, ×3, 34.19, +2.6

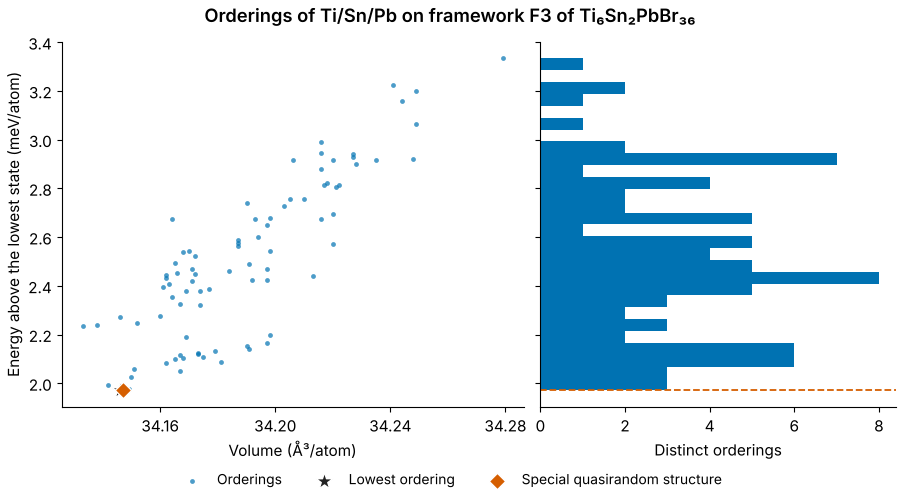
The 84 distinct orderings of Ti/Sn/Pb in the 45-atom cell of framework F3 lie from +2.0 to +3.3 meV/atom once relaxed. The special quasirandom structure lies at +2.0. The mean over all arrangements is +2.5.
